# Permittivity and Born charges: HgXe2F6, polymorph S1

The nominal charges in HgXe2F6 are Hg +2, Xe +2 and F -1.

## The electrons' response

A steady field polarises the electrons while the nuclei stay where they are. Density-functional perturbation theory gives that response, local fields included, here in r²SCAN in our DFT code, starting from a mesh of 6×6×1 k-points. The cell is the one that was relaxed for the vibrations, in r²SCAN+rVV10, and the axes are its Cartesian ones. The gap in this run is 1.74 eV.

It returned the following, as our script lays it out, with the sites numbered from 0 in the order F1, F2, F3, F4, F5, F6, F7, F8, F9, F10, F11, F12, F13, F14, F15, F16, F17, F18, F19, F20, F21, F22, F23, F24, F25, F26, F27, F28, F29, F30, F31, F32, F33, F34, F35, F36, Xe1, Xe2, Xe3, Xe4, Xe5, Xe6, Xe7, Xe8, Xe9, Xe10, Xe11, Xe12, Hg1, Hg2, Hg3, Hg4, Hg5, Hg6.

```
  ε∞ (high-frequency dielectric tensor):
        2.569704     0.000000    -0.000266
        0.000000     2.509942    -0.000000
       -0.000266    -0.000000     3.571822
  Born effective charges Z* (e; rows j = field, columns β = displacement):
    site 0:
         -0.556904    -0.000000     0.000387
         -0.000000    -0.570732     0.000000
          0.000381     0.000000    -2.077147
    site 1:
         -0.556913    -0.000000     0.000414
         -0.000000    -0.570743     0.000000
          0.000411     0.000000    -2.077173
    site 2:
         -0.557055    -0.000000     0.000424
         -0.000000    -0.570895     0.000000
          0.000361     0.000000    -2.077339
    site 3:
         -0.557020    -0.000000     0.000396
         -0.000000    -0.570859     0.000000
          0.000402     0.000000    -2.077269
    site 4:
         -0.556508    -0.000000     0.000133
         -0.000000    -0.570352     0.000000
          0.000141     0.000000    -2.076768
    site 5:
         -0.556794    -0.000000     0.000492
         -0.000000    -0.570620     0.000000
          0.000427     0.000000    -2.076727
    site 6:
         -0.557020     0.000000     0.000412
          0.000000    -0.570859     0.000000
          0.000406     0.000000    -2.077269
    site 7:
         -0.557055     0.000000     0.000385
          0.000000    -0.570895     0.000000
          0.000447     0.000000    -2.077338
    site 8:
         -0.556913     0.000000     0.000394
          0.000000    -0.570743     0.000000
          0.000397     0.000000    -2.077173
    site 9:
         -0.556904     0.000000     0.000421
          0.000000    -0.570732     0.000000
          0.000428     0.000000    -2.077147
    site 10:
         -0.557004    -0.000000     0.000404
         -0.000000    -0.570844     0.000000
          0.000393     0.000000    -2.077226
    site 11:
         -0.557004     0.000000     0.000404
          0.000000    -0.570844     0.000000
          0.000415     0.000000    -2.077226
    site 12:
         -0.551415    -0.000000    -0.012849
         -0.000000    -0.565279     0.000000
          0.002212     0.000000    -2.022614
    site 13:
         -0.551901    -0.000000     0.073898
         -0.000000    -0.555524     0.000000
          0.011690     0.000000    -2.149679
    site 14:
         -0.557887    -0.000000     0.000698
         -0.000000    -0.571743     0.000000
          0.000163     0.000000    -2.080705
    site 15:
         -0.559765    -0.000000    -0.002355
         -0.000000    -0.573611     0.000000
          0.004095     0.000000    -2.075854
    site 16:
         -0.556794     0.000000     0.000316
          0.000000    -0.570620     0.000000
          0.000381     0.000000    -2.076727
    site 17:
         -0.556508     0.000000     0.000676
          0.000000    -0.570352     0.000000
          0.000668     0.000000    -2.076767
    site 18:
         -1.333439    -0.000000     0.318680
         -0.000000    -1.252514     0.000000
          0.283959     0.000000    -1.369865
    site 19:
         -1.349107    -0.000000    -0.316320
          0.000000    -1.262963     0.000000
         -0.273174     0.000000    -1.373418
    site 20:
         -1.417036    -0.000000    -0.416336
         -0.000000    -1.145537     0.000000
         -0.296400     0.000000    -1.318169
    site 21:
         -1.397246    -0.000000     0.311309
         -0.000000    -1.232883     0.000000
          0.268425     0.000000    -1.377382
    site 22:
         -0.524417    -0.000000     0.225205
         -0.000000    -0.801685     0.000000
          0.183246     0.000000    -2.199898
    site 23:
         -1.120686    -0.000000    -0.268184
         -0.000000    -0.772219     0.000000
         -0.342602     0.000000    -1.189579
    site 24:
         -1.396938     0.000000    -0.311319
          0.000000    -1.232883     0.000000
         -0.268435     0.000000    -1.377690
    site 25:
         -1.417415     0.000000     0.416284
          0.000000    -1.145537     0.000000
          0.296348     0.000000    -1.317790
    site 26:
         -1.349421     0.000000     0.316332
          0.000000    -1.262963     0.000000
          0.273187     0.000000    -1.373105
    site 27:
         -1.333118     0.000000    -0.318661
          0.000000    -1.252514     0.000000
         -0.283939     0.000000    -1.370185
    site 28:
         -1.386732    -0.000000    -0.297738
         -0.000000    -1.231579     0.000000
         -0.244282     0.000000    -1.369185
    site 29:
         -1.387020     0.000000     0.297729
          0.000000    -1.231579     0.000000
          0.244273     0.000000    -1.368897
    site 30:
         -0.559765     0.000000     0.003161
          0.000000    -0.573611     0.000000
         -0.003289     0.000000    -2.075854
    site 31:
         -0.557887     0.000000     0.000112
          0.000000    -0.571743     0.000000
          0.000646     0.000000    -2.080705
    site 32:
         -0.551855     0.000000    -0.073049
          0.000000    -0.555524     0.000000
         -0.010841     0.000000    -2.149724
    site 33:
         -0.551421     0.000000     0.013632
          0.000000    -0.565279     0.000000
         -0.001430     0.000000    -2.022608
    site 34:
         -1.121011     0.000000     0.268221
          0.000000    -0.772219     0.000000
          0.342639     0.000000    -1.189254
    site 35:
         -0.524200     0.000000    -0.224314
          0.000000    -0.801685     0.000000
         -0.182356     0.000000    -2.200114
    site 36:
          1.113788     0.000000    -0.000790
          0.000000     1.141495    -0.000000
         -0.000781    -0.000000     4.154507
    site 37:
          1.113626     0.000000    -0.000851
          0.000000     1.141307    -0.000000
         -0.000761    -0.000000     4.154604
    site 38:
          1.205911     0.000000    -0.105942
         -0.000000     1.177724    -0.000000
          0.002444    -0.000000     4.219533
    site 39:
          1.113788    -0.000000    -0.000826
         -0.000000     1.141495    -0.000000
         -0.000836    -0.000000     4.154507
    site 40:
          1.113763     0.000000    -0.000803
          0.000000     1.141468    -0.000000
         -0.000809    -0.000000     4.154538
    site 41:
          1.113763    -0.000000    -0.000814
         -0.000000     1.141468    -0.000000
         -0.000807    -0.000000     4.154538
    site 42:
          1.106519     0.000000     0.005093
          0.000000     1.133339    -0.000000
         -0.009927    -0.000000     4.136039
    site 43:
          1.114791     0.000000    -0.001359
          0.000000     1.142637    -0.000000
         -0.001401    -0.000000     4.154370
    site 44:
          1.113626    -0.000000    -0.000765
         -0.000000     1.141307    -0.000000
         -0.000855    -0.000000     4.154604
    site 45:
          1.114790    -0.000000    -0.000257
         -0.000000     1.142637    -0.000000
         -0.000214    -0.000000     4.154371
    site 46:
          1.106517    -0.000000    -0.006703
         -0.000000     1.133339    -0.000000
          0.008317    -0.000000     4.136041
    site 47:
          1.205857    -0.000000     0.104340
         -0.000000     1.177724    -0.000000
         -0.004046    -0.000000     4.219587
    site 48:
          2.746950     0.000000    -0.099319
          0.000000     2.440149    -0.000000
         -0.313057    -0.000000     2.752752
    site 49:
          2.397644    -0.000000     0.226158
         -0.000000     2.152293    -0.000000
          0.316029    -0.000000     2.597163
    site 50:
          2.746731    -0.000000     0.099315
         -0.000000     2.440149    -0.000000
          0.313054    -0.000000     2.752971
    site 51:
          2.735152     0.000000    -0.112069
          0.000000     2.490170    -0.000000
         -0.310617    -0.000000     2.742172
    site 52:
          2.734927    -0.000000     0.112065
         -0.000000     2.490170    -0.000000
          0.310613    -0.000000     2.742397
    site 53:
          2.397932    -0.000000    -0.226264
         -0.000000     2.152293    -0.000000
         -0.316135    -0.000000     2.596875
  Z* charge neutrality: 0.04871476 e pre-enforcement
  ε∞ is read to err by 0.000207, Z* by 0.000891 e
```

This build chooses its own k-points for the field. Its relative estimates, times the values, put the error of ε∞ at 0.000207 and that of the charges at 0.000891 e.

The principal values of the electronic permittivity ε∞ are 2.510, 2.570 and 3.572, with a mean of 2.884. Their square roots, 1.584, 1.603 and 1.890, are the refractive indices well below the gap and above the vibrations.

## Born charges

A Born charge Z*(αβ) is the dipole along α that appears for each Å that the atom moves along β, which is also the force along β in a field along α. The charges have to sum to zero over the cell. Our DFT code's raw ones missed that by 0.049 e, which it took off itself. The printed tensors come to the following in e, for one atom of each site:

| Site | Atoms | Mean | Principal values of the symmetric part |
| --- | --- | --- | --- |
| F1 | 2 | -1.068 | -2.08 -0.57 -0.56 |
| F2 | 2 | -1.068 | -2.08 -0.57 -0.56 |
| F3 | 2 | -1.068 | -2.08 -0.57 -0.56 |
| F4 | 2 | -1.068 | -2.08 -0.57 -0.56 |
| F5 | 2 | -1.068 | -2.08 -0.57 -0.56 |
| F6 | 2 | -1.068 | -2.08 -0.57 -0.56 |
| F11 | 2 | -1.068 | -2.08 -0.57 -0.56 |
| F13 | 2 | -1.046 | -2.02 -0.57 -0.55 |
| F14 | 2 | -1.086 | -2.15 -0.56 -0.55 |
| F15 | 2 | -1.070 | -2.08 -0.57 -0.56 |
| F16 | 2 | -1.070 | -2.08 -0.57 -0.56 |
| F19 | 2 | -1.319 | -1.65 -1.25 -1.05 |
| F20 | 2 | -1.328 | -1.66 -1.26 -1.07 |
| F21 | 2 | -1.294 | -1.73 -1.15 -1.01 |
| F22 | 2 | -1.336 | -1.68 -1.23 -1.10 |
| F23 | 2 | -1.175 | -2.22 -0.80 -0.50 |
| F24 | 2 | -1.027 | -1.46 -0.85 -0.77 |
| F29 | 2 | -1.329 | -1.65 -1.23 -1.11 |
| Xe1 | 2 | 2.137 | 1.11 1.14 4.15 |
| Xe2 | 2 | 2.137 | 1.11 1.14 4.15 |
| Xe3 | 2 | 2.201 | 1.18 1.21 4.22 |
| Xe5 | 2 | 2.137 | 1.11 1.14 4.15 |
| Xe7 | 2 | 2.125 | 1.11 1.13 4.14 |
| Xe8 | 2 | 2.137 | 1.11 1.14 4.15 |
| Hg1 | 2 | 2.647 | 2.44 2.54 2.96 |
| Hg2 | 2 | 2.382 | 2.15 2.21 2.79 |
| Hg4 | 2 | 2.656 | 2.49 2.53 2.95 |

The mean Born charges are -1.14 on F (nominally -1), +2.15 on Xe (nominally +2) and +2.56 on Hg (nominally +2). A Born charge differs from the ion's own charge because electrons shift along the bonds as their lengths change. The nominal charges are only those assumed for the formula, and needn't be the ions' own.

## The lattice's part

In a slow field the ions move too, along the modes that were calculated for the vibrations at Γ. A mode with the mass-weighted eigenvector e has the dipole p(α) = Σ Z*(αβ) e(β)/√m, summed over the atoms, and adds 4π(e²/4πε₀) p(α) p(β)/(V ω²) to the permittivity, where e²/4πε₀ = 14.400 eV Å.

For the mode that adds most, at 159 cm⁻¹ (B1), |p|² is 0.93271 e²/amu, ω² is 0.09338 eV/Å²/amu and V is 973.85 Å³. So it adds 4π × 14.400 × 0.93271/(973.85 × 0.09338) = 1.856 to the trace, or 0.619 to the mean. All the real modes that carry a dipole follow.

| cm⁻¹ | Symmetry | Dipole p (e/√amu) | Δε xx | yy | zz | yz | xz | xy | Mean |
| --- | --- | --- | --- | --- | --- | --- | --- | --- | --- |
| 7.8 | A1 | -0.0017 0.0000 0.0000 | 0.002 | 0.000 | 0.000 | 0.000 | 0.000 | 0.000 | 0.001 |
| 8.7 | B1 | 0.0000 0.0022 0.0000 | 0.000 | 0.003 | 0.000 | 0.000 | 0.000 | 0.000 | 0.001 |
| 9.5 | B2 | 0.0000 0.0000 0.0019 | 0.000 | 0.000 | 0.002 | 0.000 | 0.000 | 0.000 | 0.001 |
| 16.7 | B2 | 0.0000 0.0000 -0.0057 | 0.000 | 0.000 | 0.006 | 0.000 | 0.000 | 0.000 | 0.002 |
| 17.3 | B2 | 0.0000 0.0000 -0.0035 | 0.000 | 0.000 | 0.002 | 0.000 | 0.000 | 0.000 | 0.001 |
| 17.5 | A1 | 0.0009 0.0000 0.0000 | 0.000 | 0.000 | 0.000 | 0.000 | 0.000 | 0.000 | 0.000 |
| 19.2 | B1 | 0.0000 -0.0065 0.0000 | 0.000 | 0.006 | 0.000 | 0.000 | 0.000 | 0.000 | 0.002 |
| 20.3 | A1 | 0.0147 0.0000 0.0000 | 0.026 | 0.000 | 0.000 | 0.000 | 0.000 | 0.000 | 0.009 |
| 25.2 | B2 | 0.0000 0.0000 -0.0099 | 0.000 | 0.000 | 0.008 | 0.000 | 0.000 | 0.000 | 0.003 |
| 27.5 | A1 | -0.0048 0.0000 0.0000 | 0.002 | 0.000 | 0.000 | 0.000 | 0.000 | 0.000 | 0.001 |
| 28.0 | B1 | 0.0000 -0.0081 0.0000 | 0.000 | 0.004 | 0.000 | 0.000 | 0.000 | 0.000 | 0.001 |
| 34.0 | B2 | 0.0000 0.0000 -0.0225 | 0.000 | 0.000 | 0.022 | 0.000 | 0.000 | 0.000 | 0.007 |
| 34.3 | A1 | -0.0160 0.0000 0.0000 | 0.011 | 0.000 | 0.000 | 0.000 | 0.000 | 0.000 | 0.004 |
| 36.3 | B1 | 0.0000 -0.0007 0.0000 | 0.000 | 0.000 | 0.000 | 0.000 | 0.000 | 0.000 | 0.000 |
| 36.9 | A1 | -0.0028 0.0000 0.0000 | 0.000 | 0.000 | 0.000 | 0.000 | 0.000 | 0.000 | 0.000 |
| 37.2 | B2 | 0.0000 0.0000 0.0002 | 0.000 | 0.000 | 0.000 | 0.000 | 0.000 | 0.000 | 0.000 |
| 42.5 | A1 | 0.0048 0.0000 0.0000 | 0.001 | 0.000 | 0.000 | 0.000 | 0.000 | 0.000 | 0.000 |
| 45.0 | B2 | 0.0000 0.0000 0.0000 | 0.000 | 0.000 | 0.000 | 0.000 | 0.000 | 0.000 | 0.000 |
| 47.8 | B1 | 0.0000 -0.0109 0.0000 | 0.000 | 0.003 | 0.000 | 0.000 | 0.000 | 0.000 | 0.001 |
| 48.5 | A1 | 0.0401 0.0000 0.0000 | 0.035 | 0.000 | 0.000 | 0.000 | 0.000 | 0.000 | 0.012 |
| 50.7 | B2 | 0.0000 0.0000 -0.0475 | 0.000 | 0.000 | 0.044 | 0.000 | 0.000 | 0.000 | 0.015 |
| 54.1 | B2 | 0.0000 0.0000 0.0161 | 0.000 | 0.000 | 0.004 | 0.000 | 0.000 | 0.000 | 0.001 |
| 55.2 | A1 | 0.0209 0.0000 0.0000 | 0.007 | 0.000 | 0.000 | 0.000 | 0.000 | 0.000 | 0.002 |
| 56.0 | B1 | 0.0000 0.0220 0.0000 | 0.000 | 0.008 | 0.000 | 0.000 | 0.000 | 0.000 | 0.003 |
| 57.8 | B2 | 0.0000 0.0000 0.0512 | 0.000 | 0.000 | 0.040 | 0.000 | 0.000 | 0.000 | 0.013 |
| 60.5 | A1 | -0.0063 0.0000 0.0000 | 0.001 | 0.000 | 0.000 | 0.000 | 0.000 | 0.000 | 0.000 |
| 63.0 | B1 | 0.0000 -0.0045 0.0000 | 0.000 | 0.000 | 0.000 | 0.000 | 0.000 | 0.000 | 0.000 |
| 63.4 | A1 | -0.0455 0.0000 0.0000 | 0.026 | 0.000 | 0.000 | 0.000 | 0.000 | 0.000 | 0.009 |
| 65.9 | B2 | 0.0000 0.0000 -0.0136 | 0.000 | 0.000 | 0.002 | 0.000 | 0.000 | 0.000 | 0.001 |
| 68.9 | B2 | 0.0000 0.0000 0.1844 | 0.000 | 0.000 | 0.362 | 0.000 | 0.000 | 0.000 | 0.121 |
| 69.3 | A1 | -0.1102 0.0000 0.0000 | 0.128 | 0.000 | 0.000 | 0.000 | 0.000 | 0.000 | 0.043 |
| 70.2 | B2 | 0.0000 0.0000 -0.0590 | 0.000 | 0.000 | 0.036 | 0.000 | 0.000 | 0.000 | 0.012 |
| 73.3 | B1 | 0.0000 -0.0068 0.0000 | 0.000 | 0.000 | 0.000 | 0.000 | 0.000 | 0.000 | 0.000 |
| 75.0 | B2 | 0.0000 0.0000 0.0220 | 0.000 | 0.000 | 0.004 | 0.000 | 0.000 | 0.000 | 0.001 |
| 75.5 | A1 | -0.1913 0.0000 -0.0001 | 0.325 | 0.000 | 0.000 | 0.000 | 0.000 | 0.000 | 0.108 |
| 79.3 | A1 | -0.3516 0.0000 -0.0001 | 0.993 | 0.000 | 0.000 | 0.000 | 0.000 | 0.000 | 0.331 |
| 80.6 | A1 | 0.2392 0.0000 0.0001 | 0.445 | 0.000 | 0.000 | 0.000 | 0.000 | 0.000 | 0.148 |
| 83.9 | B2 | 0.0000 0.0000 0.0883 | 0.000 | 0.000 | 0.056 | 0.000 | 0.000 | 0.000 | 0.019 |
| 85.6 | A1 | 0.0249 0.0000 0.0000 | 0.004 | 0.000 | 0.000 | 0.000 | 0.000 | 0.000 | 0.001 |
| 88.6 | B2 | 0.0000 0.0000 -0.0378 | 0.000 | 0.000 | 0.009 | 0.000 | 0.000 | 0.000 | 0.003 |
| 91.2 | B2 | 0.0000 0.0000 -0.0325 | 0.000 | 0.000 | 0.006 | 0.000 | 0.000 | 0.000 | 0.002 |
| 91.3 | A1 | 0.0817 0.0000 0.0000 | 0.040 | 0.000 | 0.000 | 0.000 | 0.000 | 0.000 | 0.013 |
| 92.8 | B1 | 0.0000 0.0101 0.0000 | 0.000 | 0.001 | 0.000 | 0.000 | 0.000 | 0.000 | 0.000 |
| 95.9 | B2 | 0.0000 0.0000 0.0273 | 0.000 | 0.000 | 0.004 | 0.000 | 0.000 | 0.000 | 0.001 |
| 95.9 | A1 | 0.0067 0.0000 0.0000 | 0.000 | 0.000 | 0.000 | 0.000 | 0.000 | 0.000 | 0.000 |
| 98.3 | A1 | 0.0492 0.0000 0.0000 | 0.013 | 0.000 | 0.000 | 0.000 | 0.000 | 0.000 | 0.004 |
| 101.1 | B2 | 0.0000 0.0000 -0.0543 | 0.000 | 0.000 | 0.015 | 0.000 | 0.000 | 0.000 | 0.005 |
| 101.2 | A1 | 0.0818 0.0000 0.0000 | 0.033 | 0.000 | 0.000 | 0.000 | 0.000 | 0.000 | 0.011 |
| 102.4 | B1 | 0.0000 -0.0329 0.0000 | 0.000 | 0.005 | 0.000 | 0.000 | 0.000 | 0.000 | 0.002 |
| 104.4 | B2 | 0.0000 0.0000 -0.1398 | 0.000 | 0.000 | 0.091 | 0.000 | 0.000 | 0.000 | 0.030 |
| 105.8 | A1 | 0.2142 0.0000 0.0001 | 0.207 | 0.000 | 0.000 | 0.000 | 0.000 | 0.000 | 0.069 |
| 108.2 | B2 | 0.0000 0.0000 0.0091 | 0.000 | 0.000 | 0.000 | 0.000 | 0.000 | 0.000 | 0.000 |
| 108.5 | A1 | -0.1820 0.0000 0.0000 | 0.142 | 0.000 | 0.000 | 0.000 | 0.000 | 0.000 | 0.047 |
| 112.7 | B1 | 0.0000 0.1013 0.0000 | 0.000 | 0.041 | 0.000 | 0.000 | 0.000 | 0.000 | 0.014 |
| 113.8 | B2 | 0.0000 0.0000 0.0515 | 0.000 | 0.000 | 0.010 | 0.000 | 0.000 | 0.000 | 0.003 |
| 119.2 | B1 | 0.0000 0.1575 0.0000 | 0.000 | 0.088 | 0.000 | 0.000 | 0.000 | 0.000 | 0.029 |
| 119.6 | A1 | -0.0947 0.0000 0.0000 | 0.032 | 0.000 | 0.000 | 0.000 | 0.000 | 0.000 | 0.011 |
| 125.3 | B2 | 0.0000 0.0000 0.0378 | 0.000 | 0.000 | 0.005 | 0.000 | 0.000 | 0.000 | 0.002 |
| 127.2 | B1 | 0.0000 -0.1323 0.0000 | 0.000 | 0.055 | 0.000 | 0.000 | 0.000 | 0.000 | 0.018 |
| 128.0 | A1 | 0.1145 0.0000 0.0000 | 0.040 | 0.000 | 0.000 | 0.000 | 0.000 | 0.000 | 0.013 |
| 128.8 | B1 | 0.0000 -0.1192 0.0000 | 0.000 | 0.043 | 0.000 | 0.000 | 0.000 | 0.000 | 0.014 |
| 130.8 | A1 | 0.0454 0.0000 0.0000 | 0.006 | 0.000 | 0.000 | 0.000 | 0.000 | 0.000 | 0.002 |
| 134.7 | B2 | 0.0000 0.0000 0.0253 | 0.000 | 0.000 | 0.002 | 0.000 | 0.000 | 0.000 | 0.001 |
| 135.8 | A1 | -0.1367 0.0000 0.0000 | 0.051 | 0.000 | 0.000 | 0.000 | 0.000 | 0.000 | 0.017 |
| 140.1 | B2 | 0.0000 0.0000 -0.0609 | 0.000 | 0.000 | 0.010 | 0.000 | 0.000 | 0.000 | 0.003 |
| 140.7 | B1 | 0.0000 0.0515 0.0000 | 0.000 | 0.007 | 0.000 | 0.000 | 0.000 | 0.000 | 0.002 |
| 145.2 | A1 | -0.1927 0.0000 -0.0001 | 0.089 | 0.000 | 0.000 | 0.000 | 0.000 | 0.000 | 0.030 |
| 146.9 | B2 | 0.0000 0.0000 -0.0761 | 0.000 | 0.000 | 0.014 | 0.000 | 0.000 | 0.000 | 0.005 |
| 148.6 | B1 | 0.0000 -0.0017 0.0000 | 0.000 | 0.000 | 0.000 | 0.000 | 0.000 | 0.000 | 0.000 |
| 159.4 | B1 | 0.0000 -0.9658 0.0000 | 0.000 | 1.856 | 0.000 | 0.000 | 0.000 | 0.000 | 0.619 |
| 166.4 | B1 | 0.0000 0.3354 0.0000 | 0.000 | 0.205 | 0.000 | 0.000 | 0.000 | 0.000 | 0.068 |
| 197.5 | B2 | -0.0002 0.0000 0.6181 | 0.000 | 0.000 | 0.495 | 0.000 | 0.000 | 0.000 | 0.165 |
| 200.0 | A1 | 0.6427 0.0000 0.0002 | 0.522 | 0.000 | 0.000 | 0.000 | 0.000 | 0.000 | 0.174 |
| 201.2 | B2 | -0.0002 0.0000 0.6935 | 0.000 | 0.000 | 0.600 | 0.000 | 0.000 | 0.000 | 0.200 |
| 202.2 | B1 | 0.0000 -0.6087 0.0000 | 0.000 | 0.458 | 0.000 | 0.000 | 0.000 | 0.000 | 0.153 |
| 203.0 | B2 | 0.0000 0.0000 -0.1546 | 0.000 | 0.000 | 0.029 | 0.000 | 0.000 | 0.000 | 0.010 |
| 205.5 | A1 | 0.0777 0.0000 0.0000 | 0.007 | 0.000 | 0.000 | 0.000 | 0.000 | 0.000 | 0.002 |
| 206.4 | A1 | 0.0843 0.0000 0.0000 | 0.008 | 0.000 | 0.000 | 0.000 | 0.000 | 0.000 | 0.003 |
| 208.8 | A1 | 0.1522 0.0000 0.0000 | 0.027 | 0.000 | 0.000 | 0.000 | 0.000 | 0.000 | 0.009 |
| 211.4 | B2 | 0.0000 0.0000 0.0563 | 0.000 | 0.000 | 0.004 | 0.000 | 0.000 | 0.000 | 0.001 |
| 211.7 | B2 | 0.0000 0.0000 -0.1533 | 0.000 | 0.000 | 0.027 | 0.000 | 0.000 | 0.000 | 0.009 |
| 212.7 | B1 | 0.0000 -0.1866 0.0000 | 0.000 | 0.039 | 0.000 | 0.000 | 0.000 | 0.000 | 0.013 |
| 216.5 | A1 | 0.0992 0.0000 0.0000 | 0.011 | 0.000 | 0.000 | 0.000 | 0.000 | 0.000 | 0.004 |
| 220.9 | B2 | 0.0000 0.0000 -0.0545 | 0.000 | 0.000 | 0.003 | 0.000 | 0.000 | 0.000 | 0.001 |
| 225.4 | A1 | 0.0440 0.0000 0.0000 | 0.002 | 0.000 | 0.000 | 0.000 | 0.000 | 0.000 | 0.001 |
| 225.5 | B1 | 0.0000 0.1087 0.0000 | 0.000 | 0.012 | 0.000 | 0.000 | 0.000 | 0.000 | 0.004 |
| 229.4 | B2 | 0.0000 0.0000 -0.0325 | 0.000 | 0.000 | 0.001 | 0.000 | 0.000 | 0.000 | 0.000 |
| 232.9 | A1 | -0.0169 0.0000 0.0000 | 0.000 | 0.000 | 0.000 | 0.000 | 0.000 | 0.000 | 0.000 |
| 235.8 | B2 | 0.0000 0.0000 0.0170 | 0.000 | 0.000 | 0.000 | 0.000 | 0.000 | 0.000 | 0.000 |
| 236.6 | B1 | 0.0000 -0.0842 0.0000 | 0.000 | 0.006 | 0.000 | 0.000 | 0.000 | 0.000 | 0.002 |
| 238.0 | A1 | 0.0054 0.0000 0.0000 | 0.000 | 0.000 | 0.000 | 0.000 | 0.000 | 0.000 | 0.000 |
| 239.3 | B2 | 0.0000 0.0000 -0.0053 | 0.000 | 0.000 | 0.000 | 0.000 | 0.000 | 0.000 | 0.000 |
| 239.7 | B1 | 0.0000 0.0448 0.0000 | 0.000 | 0.002 | 0.000 | 0.000 | 0.000 | 0.000 | 0.001 |
| 244.5 | B1 | 0.0000 0.0309 0.0000 | 0.000 | 0.001 | 0.000 | 0.000 | 0.000 | 0.000 | 0.000 |
| 254.6 | A1 | 0.0010 0.0000 0.0000 | 0.000 | 0.000 | 0.000 | 0.000 | 0.000 | 0.000 | 0.000 |
| 260.8 | B1 | 0.0000 0.1775 0.0000 | 0.000 | 0.023 | 0.000 | 0.000 | 0.000 | 0.000 | 0.008 |
| 266.7 | B2 | 0.0000 0.0000 0.1004 | 0.000 | 0.000 | 0.007 | 0.000 | 0.000 | 0.000 | 0.002 |
| 267.9 | B1 | 0.0000 -0.0936 0.0000 | 0.000 | 0.006 | 0.000 | 0.000 | 0.000 | 0.000 | 0.002 |
| 289.5 | A1 | -0.0114 0.0000 0.0000 | 0.000 | 0.000 | 0.000 | 0.000 | 0.000 | 0.000 | 0.000 |
| 320.0 | B2 | 0.0000 0.0000 0.1029 | 0.000 | 0.000 | 0.005 | 0.000 | 0.000 | 0.000 | 0.002 |
| 338.9 | A1 | 0.8846 0.0000 0.0002 | 0.344 | 0.000 | 0.000 | 0.000 | 0.000 | 0.000 | 0.115 |
| 406.9 | B2 | -0.0004 0.0000 1.4320 | 0.000 | 0.000 | 0.626 | 0.000 | 0.000 | 0.000 | 0.209 |
| 417.0 | B2 | 0.0003 0.0000 -0.9990 | 0.000 | 0.000 | 0.290 | 0.000 | 0.000 | 0.000 | 0.097 |
| 421.1 | A1 | -0.2986 0.0000 -0.0001 | 0.025 | 0.000 | 0.000 | 0.000 | 0.000 | 0.000 | 0.008 |
| 430.3 | B2 | 0.0000 0.0000 -0.0659 | 0.000 | 0.000 | 0.001 | 0.000 | 0.000 | 0.000 | 0.000 |
| 439.0 | A1 | -0.1704 0.0000 0.0000 | 0.008 | 0.000 | 0.000 | 0.000 | 0.000 | 0.000 | 0.003 |
| 478.9 | B2 | 0.0001 0.0000 -0.2981 | 0.000 | 0.000 | 0.020 | 0.000 | 0.000 | 0.000 | 0.007 |
| 479.4 | A1 | 0.2132 0.0000 0.0001 | 0.010 | 0.000 | 0.000 | 0.000 | 0.000 | 0.000 | 0.003 |
| 488.4 | A1 | -0.0097 0.0000 0.0000 | 0.000 | 0.000 | 0.000 | 0.000 | 0.000 | 0.000 | 0.000 |
| 488.7 | B2 | 0.0000 0.0000 0.0252 | 0.000 | 0.000 | 0.000 | 0.000 | 0.000 | 0.000 | 0.000 |
| 489.2 | A1 | 0.0249 0.0000 0.0000 | 0.000 | 0.000 | 0.000 | 0.000 | 0.000 | 0.000 | 0.000 |
| 490.1 | B2 | 0.0000 0.0000 0.0524 | 0.000 | 0.000 | 0.001 | 0.000 | 0.000 | 0.000 | 0.000 |
| 491.4 | A1 | 0.0403 0.0000 0.0000 | 0.000 | 0.000 | 0.000 | 0.000 | 0.000 | 0.000 | 0.000 |
| 493.1 | B2 | 0.0000 0.0000 0.1401 | 0.000 | 0.000 | 0.004 | 0.000 | 0.000 | 0.000 | 0.001 |
| 495.5 | A1 | 0.0730 0.0000 0.0000 | 0.001 | 0.000 | 0.000 | 0.000 | 0.000 | 0.000 | 0.000 |
| 497.8 | B2 | 0.0002 0.0000 -0.6188 | 0.000 | 0.000 | 0.078 | 0.000 | 0.000 | 0.000 | 0.026 |
| 501.4 | B2 | -0.0003 0.0000 1.3010 | 0.000 | 0.000 | 0.340 | 0.000 | 0.000 | 0.000 | 0.113 |
| 501.7 | A1 | 0.1224 0.0000 0.0000 | 0.003 | 0.000 | 0.000 | 0.000 | 0.000 | 0.000 | 0.001 |
| 506.8 | B2 | -0.0002 0.0000 0.6425 | 0.000 | 0.000 | 0.081 | 0.000 | 0.000 | 0.000 | 0.027 |
| 510.5 | A1 | 0.2485 0.0000 0.0001 | 0.012 | 0.000 | 0.000 | 0.000 | 0.000 | 0.000 | 0.004 |
| 517.4 | B2 | -0.0003 0.0000 1.2346 | 0.000 | 0.000 | 0.288 | 0.000 | 0.000 | 0.000 | 0.096 |
| 527.7 | A1 | -0.0656 0.0000 0.0000 | 0.001 | 0.000 | 0.000 | 0.000 | 0.000 | 0.000 | 0.000 |
| 535.3 | B2 | -0.0001 0.0000 0.3780 | 0.000 | 0.000 | 0.025 | 0.000 | 0.000 | 0.000 | 0.008 |
| 541.6 | A1 | -0.0758 0.0000 0.0000 | 0.001 | 0.000 | 0.000 | 0.000 | 0.000 | 0.000 | 0.000 |
| 550.7 | B2 | -0.0001 0.0000 0.3028 | 0.000 | 0.000 | 0.015 | 0.000 | 0.000 | 0.000 | 0.005 |
| 556.9 | A1 | 0.0494 0.0000 0.0000 | 0.000 | 0.000 | 0.000 | 0.000 | 0.000 | 0.000 | 0.000 |
| 565.5 | B2 | -0.0001 0.0000 0.2041 | 0.000 | 0.000 | 0.007 | 0.000 | 0.000 | 0.000 | 0.002 |
| 571.4 | A1 | -0.0223 0.0000 0.0000 | 0.000 | 0.000 | 0.000 | 0.000 | 0.000 | 0.000 | 0.000 |
| 578.7 | B2 | 0.0000 0.0000 -0.1138 | 0.000 | 0.000 | 0.002 | 0.000 | 0.000 | 0.000 | 0.001 |
| 583.5 | A1 | -0.0080 0.0000 0.0000 | 0.000 | 0.000 | 0.000 | 0.000 | 0.000 | 0.000 | 0.000 |
| 588.5 | B2 | 0.0000 0.0000 -0.0559 | 0.000 | 0.000 | 0.000 | 0.000 | 0.000 | 0.000 | 0.000 |
| 591.1 | A1 | 0.0023 0.0000 0.0000 | 0.000 | 0.000 | 0.000 | 0.000 | 0.000 | 0.000 | 0.000 |

With ε∞, the static permittivity is:

```
6.213  0.000  0.000
0.000  5.382  0.000
0.000  0.000  7.275
```

Its principal values are 5.38, 6.21 and 7.28, with a mean of 6.29, of which the lattice gives 54%. It is the value at fixed cell shape, harmonic and at 0 K.

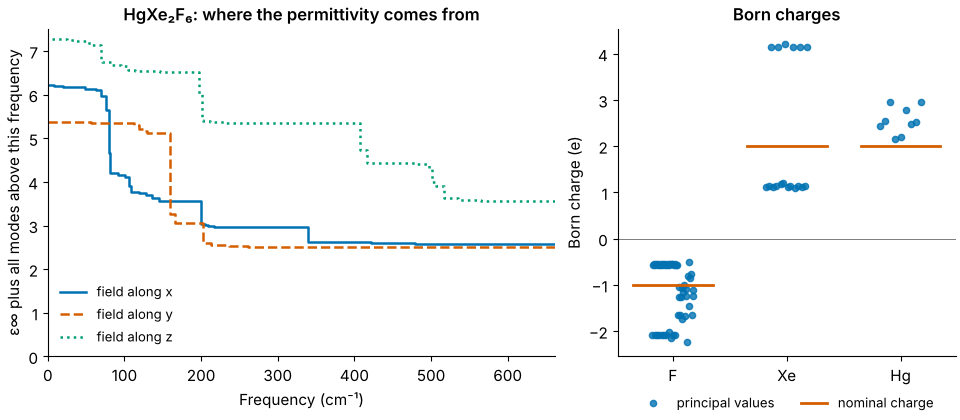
Left: the diagonal entries of the permittivity of polymorph S1 of HgXe2F6, as ε∞ plus what each real polar mode adds, summed from the highest mode down, so that they reach the static values at zero frequency. Right: the three principal values of the Born charge of each site, by element.

## Longitudinal modes

A long longitudinal wave of polarisation carries its own field, which stiffens it. For a wave along the unit vector q, the dynamical matrix gains 4π(e²/4πε₀) (q·p)(q·p)′/(V q·ε∞·q) between any two polar modes. The table has the polar modes' frequencies in cm⁻¹, in order, without that field and for waves along each axis. A row needn't be one mode throughout, since the field mixes them.

| No field | q along x | q along y | q along z |
| --- | --- | --- | --- |
| 7.8 | 7.8 | 7.8 | 7.8 |
| 8.7 | 8.7 | 8.7 | 8.7 |
| 9.5 | 9.5 | 9.5 | 9.5 |
| 16.7 | 16.7 | 16.7 | 16.7 |
| 17.3 | 17.3 | 17.3 | 17.3 |
| 17.5 | 17.5 | 17.5 | 17.5 |
| 19.2 | 19.2 | 19.2 | 19.2 |
| 20.3 | 20.3 | 20.3 | 20.3 |
| 25.2 | 25.2 | 25.2 | 25.2 |
| 27.5 | 27.5 | 27.5 | 27.5 |
| 28.0 | 28.0 | 28.0 | 28.0 |
| 34.0 | 34.0 | 34.0 | 34.1 |
| 34.3 | 34.3 | 34.3 | 34.3 |
| 36.3 | 36.3 | 36.3 | 36.3 |
| 36.9 | 36.9 | 36.9 | 36.9 |
| 37.2 | 37.2 | 37.2 | 37.2 |
| 42.5 | 42.5 | 42.5 | 42.5 |
| 45.0 | 45.0 | 45.0 | 45.0 |
| 47.8 | 47.8 | 47.8 | 47.8 |
| 48.5 | 48.6 | 48.5 | 48.5 |
| 50.7 | 50.7 | 50.7 | 50.8 |
| 54.1 | 54.1 | 54.1 | 54.1 |
| 55.2 | 55.2 | 55.2 | 55.2 |
| 56.0 | 56.0 | 56.0 | 56.0 |
| 57.8 | 57.8 | 57.8 | 57.9 |
| 60.5 | 60.5 | 60.5 | 60.5 |
| 63.0 | 63.0 | 63.0 | 63.0 |
| 63.4 | 63.5 | 63.4 | 63.4 |
| 65.9 | 65.9 | 65.9 | 65.9 |
| 68.9 | 68.9 | 68.9 | 69.3 |
| 69.3 | 69.7 | 69.3 | 69.9 |
| 70.2 | 70.2 | 70.2 | 71.1 |
| 73.3 | 73.3 | 73.3 | 73.3 |
| 75.0 | 75.0 | 75.0 | 75.0 |
| 75.5 | 76.0 | 75.5 | 75.5 |
| 79.3 | 80.2 | 79.3 | 79.3 |
| 80.6 | 83.9 | 80.6 | 80.6 |
| 83.9 | 85.5 | 83.9 | 84.3 |
| 85.6 | 88.6 | 85.6 | 85.6 |
| 88.6 | 89.6 | 88.6 | 88.7 |
| 91.2 | 91.2 | 91.2 | 91.2 |
| 91.3 | 92.8 | 91.3 | 91.3 |
| 92.8 | 93.0 | 92.8 | 92.8 |
| 95.9 | 95.9 | 95.9 | 95.9 |
| 95.9 | 95.9 | 95.9 | 95.9 |
| 98.3 | 98.5 | 98.3 | 98.3 |
| 101.1 | 101.1 | 101.1 | 101.2 |
| 101.2 | 101.6 | 101.2 | 101.2 |
| 102.4 | 102.4 | 102.5 | 102.4 |
| 104.4 | 104.4 | 104.4 | 105.1 |
| 105.8 | 107.2 | 105.8 | 105.8 |
| 108.2 | 108.2 | 108.2 | 108.2 |
| 108.5 | 112.7 | 108.5 | 108.5 |
| 112.7 | 113.6 | 112.9 | 112.7 |
| 113.8 | 113.8 | 113.8 | 113.8 |
| 119.2 | 119.2 | 119.6 | 119.2 |
| 119.6 | 120.5 | 119.8 | 119.6 |
| 125.3 | 125.3 | 125.3 | 125.3 |
| 127.2 | 127.2 | 127.5 | 127.2 |
| 128.0 | 128.8 | 128.0 | 128.0 |
| 128.8 | 128.9 | 129.2 | 128.8 |
| 130.8 | 131.0 | 130.8 | 130.8 |
| 134.7 | 134.7 | 134.7 | 134.7 |
| 135.8 | 137.0 | 135.8 | 135.8 |
| 140.1 | 140.1 | 140.1 | 140.2 |
| 140.7 | 140.7 | 140.8 | 140.7 |
| 145.2 | 146.9 | 145.2 | 145.2 |
| 146.9 | 147.7 | 146.9 | 147.0 |
| 148.6 | 148.6 | 148.6 | 148.6 |
| 159.4 | 159.4 | 165.6 | 159.4 |
| 166.4 | 166.4 | 186.8 | 166.4 |
| 197.5 | 197.5 | 197.5 | 198.9 |
| 200.0 | 201.2 | 200.0 | 200.0 |
| 201.2 | 202.2 | 201.2 | 202.2 |
| 202.2 | 203.0 | 203.0 | 202.9 |
| 203.0 | 205.4 | 205.5 | 205.5 |
| 205.5 | 206.3 | 206.4 | 206.4 |
| 206.4 | 208.2 | 208.8 | 208.8 |
| 208.8 | 211.4 | 211.4 | 210.9 |
| 211.4 | 211.7 | 211.7 | 211.4 |
| 211.7 | 212.7 | 211.8 | 212.7 |
| 212.7 | 215.5 | 216.5 | 216.5 |
| 216.5 | 220.9 | 220.9 | 219.0 |
| 220.9 | 221.8 | 224.8 | 221.5 |
| 225.4 | 225.5 | 225.4 | 225.4 |
| 225.5 | 225.8 | 229.4 | 225.5 |
| 229.4 | 229.4 | 232.9 | 229.4 |
| 232.9 | 233.0 | 235.5 | 232.9 |
| 235.8 | 235.8 | 235.8 | 235.9 |
| 236.6 | 236.6 | 238.0 | 236.6 |
| 238.0 | 238.0 | 239.3 | 238.0 |
| 239.3 | 239.3 | 239.4 | 239.3 |
| 239.7 | 239.7 | 244.1 | 239.7 |
| 244.5 | 244.5 | 247.4 | 244.5 |
| 254.6 | 254.6 | 254.6 | 254.6 |
| 260.8 | 260.8 | 264.8 | 260.8 |
| 266.7 | 266.7 | 266.7 | 266.9 |
| 267.9 | 267.9 | 270.4 | 267.9 |
| 289.5 | 289.5 | 289.5 | 289.5 |
| 320.0 | 320.0 | 320.0 | 320.1 |
| 338.9 | 363.1 | 338.9 | 338.9 |
| 406.9 | 406.9 | 406.9 | 413.0 |
| 417.0 | 417.0 | 417.0 | 421.1 |
| 421.1 | 423.9 | 421.1 | 430.2 |
| 430.3 | 430.3 | 430.3 | 438.5 |
| 439.0 | 440.0 | 439.0 | 439.0 |
| 478.9 | 478.9 | 478.9 | 479.4 |
| 479.4 | 480.5 | 479.4 | 479.4 |
| 488.4 | 488.4 | 488.4 | 488.4 |
| 488.7 | 488.7 | 488.7 | 488.7 |
| 489.2 | 489.3 | 489.2 | 489.2 |
| 490.1 | 490.1 | 490.1 | 490.1 |
| 491.4 | 491.4 | 491.4 | 491.4 |
| 493.1 | 493.1 | 493.1 | 493.2 |
| 495.5 | 495.6 | 495.5 | 495.5 |
| 497.8 | 497.8 | 497.8 | 498.3 |
| 501.4 | 501.4 | 501.4 | 501.7 |
| 501.7 | 502.0 | 501.7 | 505.5 |
| 506.8 | 506.8 | 506.8 | 510.5 |
| 510.5 | 512.1 | 510.5 | 511.4 |
| 517.4 | 517.4 | 517.4 | 527.7 |
| 527.7 | 527.8 | 527.7 | 534.1 |
| 535.3 | 535.3 | 535.3 | 541.6 |
| 541.6 | 541.7 | 541.6 | 549.3 |
| 550.7 | 550.7 | 550.7 | 556.9 |
| 556.9 | 556.9 | 556.9 | 564.3 |
| 565.5 | 565.5 | 565.5 | 571.4 |
| 571.4 | 571.4 | 571.4 | 577.9 |
| 578.7 | 578.7 | 578.7 | 583.5 |
| 583.5 | 583.5 | 583.5 | 587.9 |
| 588.5 | 588.5 | 588.5 | 591.1 |
| 591.1 | 591.1 | 591.1 | 593.0 |

The Lyddane–Sachs–Teller relation checks the bookkeeping: the product of the squared frequencies with the field, over that without it, has to equal ε(0)/ε∞ along q. Along x the product is 2.418, and 6.213/2.570 = 2.418. Along y the product is 2.144, and 5.382/2.510 = 2.144. Along z the product is 2.037, and 7.275/3.572 = 2.037.

Over all directions the highest polar vibration reaches 593 cm⁻¹, against 591 without the field.

## Error bars

The mean of ε∞ is 2.88 ± 0.01. None of the tests changes it in these digits.

The mean static permittivity is 6.29 ± 0.04. Worked out again, it changes by 0.036 with every frequency raised by 0.50%, as the tests moved the first frozen mode, with its noise added in quadrature; by 0.001 with the Born charges raised by the program's estimate of their error. In quadrature those give 0.036.

The error bars are numerical, and rounded up. They leave out the functional's own error, which is usually the larger, and all effects of temperature.

```
Our DFT code, r²SCAN, ε∞ and the Born charges: 54 atoms (Pmn2_1 at rest), 6×6×1 k-points, 500 eV, 15 s on one NVIDIA H100 GPU
```

## Limits

The static value is harmonic, at 0 K and fixed cell shape, and leaves out any conduction by ions or electrons. The gap in r²SCAN is 1.74 eV. Such functionals usually make gaps too narrow, which makes ε∞ too high.
